# The electronic properties of each polymorph of Sc5Sb2H21

The nominal charges in Sc5Sb2H21 are Sc +3, Sb +3 and H -1. A search with a learned interatomic potential found its low states, of which a few were chosen to stand for the rest. The states were relaxed in DFT (VASP 6.6.1, r²SCAN+rVV10, PAW, a cutoff of 600 eV, no spin-orbit coupling and no U), keeping their symmetry. They were picked by the potential's energies, as the lowest states of the close polymorphs and of some unlike ones, so some low states are left out. The relaxations used a coarser k-mesh than the final energies and bands. A structure is given by its space group, its conventional cell in Å and degrees, and one atom of each site, with its Wyckoff position and fractional coordinates. Wave vectors and meshes refer to the primitive cell that was calculated, which isn't always the one printed. An atom's neighbours are those within 1.2 times the distance of its nearest, with each distance scaled by the two atoms' covalent radii, and any within the sum of those radii.

The polymorphs in DFT, with the static energy of the lowest state calculated for each, in meV per atom above the lowest of all and then against the competing mixture:
S1: 0.0, +78.4
S3: +1.8, +80.2
S6: +2.8, +81.2
S2: +3.9, +82.3
S11: +4.4, +82.8
S4: +4.7, +83.1
S8: +5.1, +83.5
S5: +6.7, +85.1
S7: +6.9, +85.4
S19: +9.5, +87.9
S82: +12.7, +91.1
S151: +19.6, +98.0
S183: +21.5, +99.9
S377: +28.3, +106.8
Of the potential's leading polymorphs, S25 has no DFT result.
In static DFT Sc5Sb2H21 lies 78.4 meV/atom above Sb, ScH3 and H2, which are DFT's lowest mixture of the solids that the potential put in a mixture at any temperature. With the potential's free energies shifted by DFT, the lowest polymorph with DFT and its free energy above the products in meV per atom are S11 at +89.3 at 100 K, S11 at +125.9 at 300 K, S183 at +161.1 at 450 K, S183 at +190.5 at 600 K and S377 at +244.3 at 900 K. On that basis, at 100 and 300 K Sc5Sb2H21 is unstable, and would split into ScH3, ScSb and H2 gas; at 450, 600 and 900 K it is unstable, and would split into ScH2, ScSb and H2 gas.

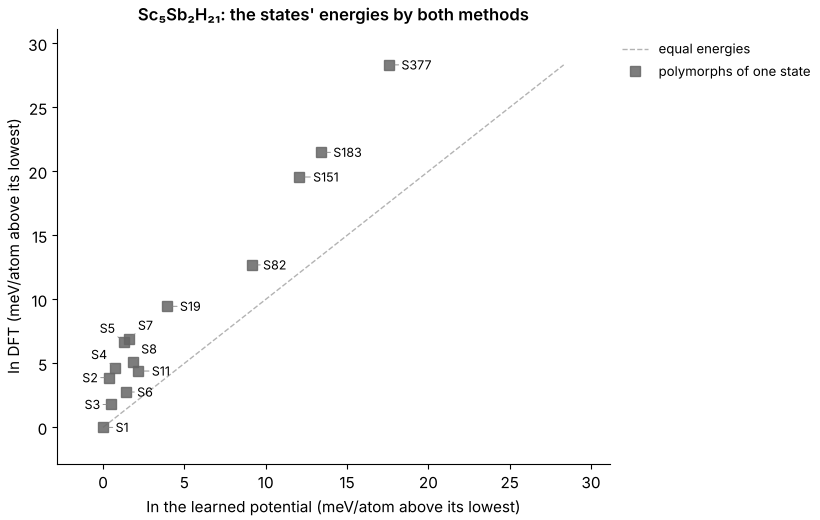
The static energies of the 14 states calculated in r²SCAN+rVV10 against the learned potential's, by polymorph. Both put S1 lowest. After a common shift the two differ by 2.8 meV/atom, as a root mean square.

## Each polymorph's properties

The polymorphs' properties are for static structures, with no thermal expansion and no shift of the gap by vibrations.

Polymorph S1, which is taken as one ordered structure:
volume: 11.09 Å³/atom
r²SCAN+rVV10 gap: 0.277 eV
r²SCAN+rVV10 direct gap: 0.592 eV
gap in the hybrid: 0.827 eV
mean inverse hole mass: 0.29 per electron mass
mean inverse electron mass: 3.02 per electron mass
framework's ε∞: 8.25

Polymorph S3, which is taken as one ordered structure:
volume: 11.73 Å³/atom
r²SCAN+rVV10 gap: 0.285 eV
r²SCAN+rVV10 direct gap: 0.722 eV
gap in the hybrid: 0.820 eV
mean inverse hole mass: 0.17 per electron mass
mean inverse electron mass: 3.22 per electron mass

Polymorph S6, which is taken as one ordered structure:
volume: 10.77 Å³/atom
share that is metallic: 1.00
r²SCAN+rVV10 gap: 0.000 eV
density of states at the Fermi level: 0.097 per eV and atom

Polymorph S2, which is taken as one ordered structure:
volume: 11.18 Å³/atom
share that is metallic: 1.00
r²SCAN+rVV10 gap: 0.000 eV
density of states at the Fermi level: 0.110 per eV and atom

Polymorph S11, which is taken as one ordered structure:
volume: 11.69 Å³/atom
share that is metallic: 1.00
r²SCAN+rVV10 gap: 0.000 eV
density of states at the Fermi level: 0.111 per eV and atom

Polymorph S4, which is taken as one ordered structure:
volume: 11.21 Å³/atom
share that is metallic: 1.00
r²SCAN+rVV10 gap: 0.000 eV
density of states at the Fermi level: 0.115 per eV and atom

Polymorph S8, which is taken as one ordered structure:
volume: 10.97 Å³/atom
share that is metallic: 1.00
r²SCAN+rVV10 gap: 0.000 eV
density of states at the Fermi level: 0.068 per eV and atom

Polymorph S5, which is taken as one ordered structure:
volume: 11.49 Å³/atom
share that is metallic: 1.00
r²SCAN+rVV10 gap: 0.000 eV
density of states at the Fermi level: 0.086 per eV and atom

Polymorph S7, which is taken as one ordered structure:
volume: 11.50 Å³/atom
share that is metallic: 1.00
r²SCAN+rVV10 gap: 0.000 eV
density of states at the Fermi level: 0.088 per eV and atom

Polymorph S19, which is taken as one ordered structure:
volume: 12.16 Å³/atom
share that is metallic: 1.00
r²SCAN+rVV10 gap: 0.000 eV
density of states at the Fermi level: 0.139 per eV and atom

Polymorph S82, which is taken as one ordered structure:
volume: 11.53 Å³/atom
r²SCAN+rVV10 gap: 0.689 eV
r²SCAN+rVV10 direct gap: 0.689 eV
gap in the hybrid: 1.216 eV
mean inverse hole mass: 0.49 per electron mass
mean inverse electron mass: 0.43 per electron mass

Polymorph S151, which is taken as one ordered structure:
volume: 12.55 Å³/atom
share that is metallic: 1.00
r²SCAN+rVV10 gap: 0.000 eV
density of states at the Fermi level: 0.139 per eV and atom

Polymorph S377, which is taken as one ordered structure:
volume: 13.14 Å³/atom
share that is metallic: 1.00
r²SCAN+rVV10 gap: 0.000 eV
density of states at the Fermi level: 0.105 per eV and atom

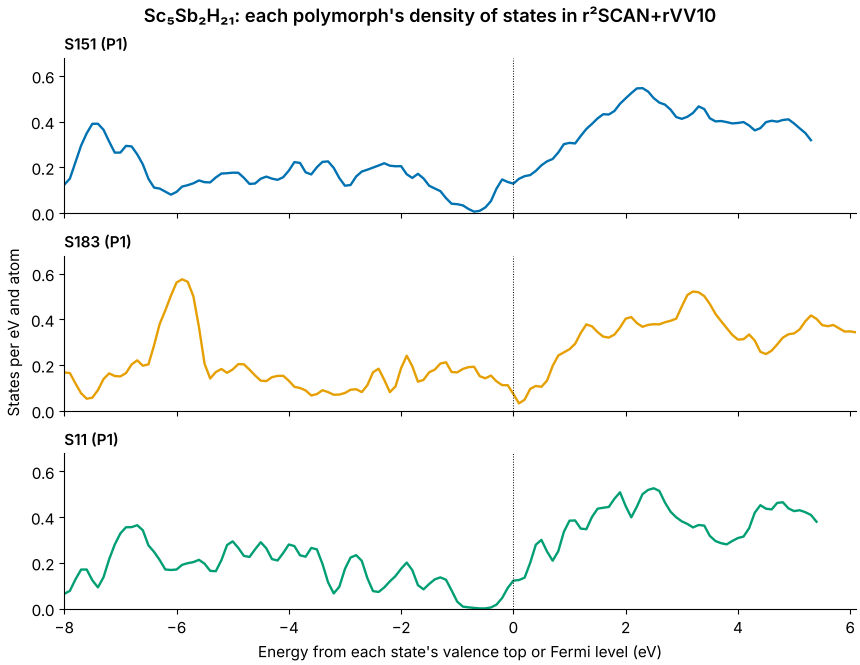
The density of states of S151, S183 and S11, the lowest 3 polymorphs in the potential at 300 K that have DFT. Each state's valence top or Fermi level is put at 0, and each is smeared by 0.1 eV.
